# Isotope shifts of the vibrations: Na2Li3In2Cu3Ag2Sn4S2O12, polymorph F1

The nominal charges in Na2Li3In2Cu3Ag2Sn4S2O12 are Na +1, Li +1, In +1, Cu +1, Ag +1, Sn +4, S -2 and O -2.

The state of this polymorph that was run is F1-1.

The modes are from r²SCAN+rVV10, in our DFT code.

Changing an isotope changes the masses and leaves the force constants alone, so the shifts show which atoms each line belongs to. The dynamical matrix was built again from the force constants that were calculated for the vibrations at Γ, with each of the elements below in turn given another mass, and modes were paired by the overlap of their eigenvectors. A star marks a pair whose squared overlap is under 0.7, where the new mass mixes neighbouring modes and the shift means little. The masses are physical constants.

| Element | Usual mass (amu) | Substituted mass (amu) |
| --- | --- | --- |
| Li | 6.940 | 6.015 |
| O | 15.999 | 17.999 |
| S | 32.060 | 33.968 |
| Cu | 63.546 | 64.928 |
| Ag | 107.868 | 108.905 |
| Sn | 118.710 | 123.905 |

| cm⁻¹ | Symmetry | Li's share (%), and shift with ⁶Li (cm⁻¹) | O's share (%), and shift with ¹⁸O (cm⁻¹) | S's share (%), and shift with ³⁴S (cm⁻¹) | Cu's share (%), and shift with ⁶⁵Cu (cm⁻¹) | Ag's share (%), and shift with ¹⁰⁹Ag (cm⁻¹) | Sn's share (%), and shift with ¹²⁴Sn (cm⁻¹) |
| --- | --- | --- | --- | --- | --- | --- | --- |
| 38.1 | A | 1, 0.02 | 3, -0.07 | 3, -0.03 | 13, -0.05 | 48, -0.09 | 7, -0.06 |
| 54.7 | A | 1, 0.03 | 7, -0.25 | 2, -0.03 | 7, -0.04 | 50, -0.13 | 21, -0.25 |
| 56.5 | A | 0, 0.01 | 3, -0.09 | 3, -0.05 | 54, -0.33 | 27, -0.07 | 7, -0.09 |
| 61.0 | A | 1, 0.03 | 5, -0.19 | 4, -0.07 | 36, -0.24 | 30, -0.09 | 15, -0.20 |
| 68.3 | A | 0, 0.01 | 2, -0.10 | 3, -0.07 | 21, -0.16 | 51, -0.17 | 5, -0.07 |
| 77.0 | A | 0, 0.01 | 2, -0.12 | 3, -0.08 | 33, -0.27 | 27, -0.10 | 9, -0.15 |
| 80.1 | A | 1, 0.03 | 1, -0.06 | 10, -0.24 | 58, -0.50 | 17, -0.07 | 2, -0.04 |
| 84.2 | A | 0, 0.02 | 5, -0.28 | 7, -0.17 | 24, -0.22 | 14, -0.06 | 13, -0.26 |
| 89.2 | A | 1, 0.05 | 3, -0.18 | 4, -0.12 | 18, -0.18 | 20, -0.09 | 10, -0.21 |
| 91.0 | A | 1, 0.04 | 5, -0.30 | 7, -0.20 | 26, -0.25 | 21, -0.09 | 13, -0.28 |
| 97.0 | A | 0, 0.03 | 4, -0.31 | 7, -0.19 | 19, -0.20 | 16, -0.07 | 10, -0.39* |
| 97.9 | A | 1, 0.06 | 12, -0.70 | 2, -0.06 | 16, -0.16 | 11, -0.05 | 43, -0.73* |
| 101.5 | A | 1, 0.04 | 9, -0.55 | 5, -0.13 | 11, -0.13 | 13, -0.06 | 27, -0.61 |
| 104.0 | A | 0, 0.03 | 10, -0.63 | 1, -0.02 | 6, -0.07 | 7, -0.04 | 35, -0.76 |
| 109.0 | A | 1, 0.06 | 4, -0.30 | 1, -0.04 | 10, -0.12 | 6, -0.03 | 12, -0.26 |
| 119.3 | A | 1, 0.06 | 5, -0.41 | 7, -0.25 | 34, -0.44 | 21, -0.12 | 7, -0.18 |
| 126.5 | A | 1, 0.04 | 3, -0.26 | 5, -0.21 | 30, -0.41 | 18, -0.11 | 26, -0.81 |
| 131.0 | A | 1, 0.09 | 14, -1.28 | 1, -0.03 | 6, -0.11 | 1, -0.01 | 16, -0.46 |
| 131.7 | A | 2, 0.16 | 11, -0.75 | 6, -0.22 | 28, -0.37 | 5, -0.03 | 19, -0.54 |
| 135.1 | A | 1, 0.06 | 5, -0.44 | 4, -0.15 | 23, -0.34 | 15, -0.09 | 35, -0.99 |
| 141.9 | A | 1, 0.05 | 5, -0.44 | 7, -0.31 | 30, -0.44 | 1, -0.01 | 29, -0.84 |
| 143.1 | A | 1, 0.10 | 6, -0.48 | 2, -0.11 | 6, -0.09 | 2, -0.01 | 20, -0.58 |
| 147.6 | A | 4, 0.33 | 8, -0.77 | 3, -0.15 | 9, -0.15 | 9, -0.06 | 28, -0.93 |
| 152.2 | A | 1, 0.11 | 6, -0.57 | 19, -0.85 | 26, -0.43 | 3, -0.02 | 18, -0.52 |
| 158.6 | A | 1, 0.08 | 8, -0.76 | 9, -0.43 | 35, -0.58 | 11, -0.08 | 17, -0.56 |
| 165.0 | A | 2, 0.16 | 5, -0.58 | 17, -0.82 | 29, -0.55 | 10, -0.08 | 27, -1.07 |
| 172.2 | A | 1, 0.12 | 8, -0.86 | 8, -0.41 | 24, -0.41 | 6, -0.05 | 32, -1.05 |
| 181.9 | A | 4, 0.23 | 3, -0.38 | 31, -1.59 | 25, -0.51 | 19, -0.17 | 3, -0.14 |
| 185.3 | A | 31, 2.81 | 15, -1.87 | 12, -0.73 | 5, -0.10 | 4, -0.03 | 13, -0.56 |
| 189.3 | A | 3, 0.78 | 10, -1.27 | 2, -0.13 | 4, -0.09 | 2, -0.01 | 13, -0.50 |
| 191.8 | A | 2, 0.30 | 4, -0.59 | 21, -1.10 | 28, -0.57 | 21, -0.19 | 9, -0.41 |
| 200.2 | A | 17, 1.92 | 12, -1.62 | 8, -0.51 | 8, -0.17 | 5, -0.05 | 28, -1.27 |
| 205.5 | A | 12, 2.72 | 10, -0.89* | 2, 0.06* | 7, -0.18 | 1, -0.01 | 12, -0.52 |
| 206.3 | A | 3, 0.38 | 17, -3.02* | 16, -1.18* | 19, -0.39 | 15, -0.15 | 8, -0.39 |
| 210.5 | A | 3, 0.45 | 10, -1.38 | 7, -0.50 | 5, -0.11 | 2, -0.02 | 30, -1.18 |
| 221.0 | A | 6, 0.78 | 28, -3.04* | 19, -1.55 | 7, -0.16 | 2, -0.02 | 33, -1.62 |
| 224.1 | A | 11, 1.67 | 40, -7.64* | 14, -1.44* | 8, -0.18 | 2, -0.02 | 6, -0.23 |
| 226.1 | A | 10, 2.27 | 28, -1.36* | 41, -1.66* | 7, -0.16 | 0, 0.00 | 4, -0.20 |
| 235.9 | A | 3, 0.61 | 17, -2.62 | 28, -1.70 | 32, -0.81 | 9, -0.10 | 6, -0.28 |
| 244.7 | A | 6, 0.81 | 21, -3.63 | 30, -3.22 | 2, -0.06 | 2, -0.03 | 31, -2.28 |
| 247.5 | A | 4, 0.86 | 26, -5.12* | 29, -1.06 | 5, -0.12 | 4, -0.05 | 26, -0.97 |
| 252.6 | A | 4, 0.67 | 18, -2.53 | 5, -0.24 | 0, -0.01 | 1, -0.01 | 69, -3.77 |
| 259.1 | A | 12, 2.09 | 44, -5.85 | 6, -0.43 | 3, -0.08 | 0, -0.01 | 31, -1.54 |
| 268.7 | A | 8, 1.24 | 58, -8.16 | 3, -0.29 | 8, -0.23 | 1, -0.01 | 18, -0.97 |
| 274.0 | A | 13, 1.79 | 50, -8.26 | 7, -0.62 | 4, -0.11 | 0, 0.00 | 24, -1.35 |
| 281.6 | A | 52, 9.81 | 14, -2.08 | 19, -1.76 | 0, -0.01 | 0, 0.00 | 12, -0.65 |
| 291.4 | A | 6, 1.07 | 57, -9.16 | 4, -0.32 | 2, -0.07 | 0, 0.00 | 25, -1.44 |
| 300.7 | A | 2, 0.39 | 11, -0.14* | 64, -5.46 | 20, -0.66 | 0, -0.01 | 2, -0.09 |
| 307.7 | A | 10, 2.70 | 54, -12.80* | 20, -1.84 | 2, -0.05 | 0, 0.00 | 10, -0.64 |
| 312.8 | A | 28, 6.40 | 53, -10.15 | 9, -0.67 | 2, -0.05 | 0, 0.00 | 4, -0.24 |
| 325.7 | A | 7, 1.22 | 65, -13.51 | 10, -1.69* | 3, -0.09 | 0, 0.00 | 10, -0.69 |
| 326.6 | A | 19, 3.76 | 42, -5.07 | 19, -0.68* | 1, -0.05 | 0, 0.00 | 7, -0.46 |
| 334.8 | A | 28, 7.15 | 61, -11.38 | 3, -0.23 | 1, -0.02 | 0, 0.00 | 4, -0.26 |
| 344.3 | A | 8, 2.67 | 76, -14.71 | 2, -0.15 | 3, -0.12 | 0, 0.00 | 10, -0.69 |
| 357.3 | A | 13, 4.21 | 64, -12.72 | 0, -0.02 | 4, -0.15 | 0, -0.01 | 17, -1.27 |
| 376.9 | A | 64, 16.51 | 29, -6.89 | 0, -0.02 | 1, -0.05 | 0, 0.00 | 5, -0.36 |
| 383.3 | A | 11, 2.99 | 82, -17.96 | 1, -0.06 | 2, -0.07 | 0, 0.00 | 3, -0.27 |
| 407.3 | A | 7, 1.82 | 88, -20.96 | 0, -0.01 | 1, -0.03 | 0, 0.00 | 3, -0.27 |
| 420.9 | A | 30, 9.64 | 65, -15.48 | 0, -0.02 | 0, -0.02 | 0, 0.00 | 5, -0.40 |
| 425.1 | A | 11, 2.45 | 85, -21.68 | 0, -0.01 | 0, 0.00 | 0, 0.00 | 3, -0.24 |
| 436.3 | A | 10, 3.56 | 87, -21.30 | 0, 0.00 | 0, -0.02 | 0, 0.00 | 2, -0.15 |
| 441.7 | A | 20, 4.17 | 75, -20.94 | 0, -0.01 | 0, -0.01 | 0, 0.00 | 4, -0.37 |
| 448.8 | A | 27, 5.89 | 70, -19.68 | 0, -0.01 | 0, -0.01 | 0, 0.00 | 3, -0.26 |
| 453.4 | A | 56, 12.19* | 41, -14.10* | 0, -0.01 | 0, -0.01 | 0, 0.00 | 3, -0.30 |
| 459.7 | A | 42, 12.32* | 51, -14.27* | 0, -0.01 | 0, 0.00 | 0, 0.00 | 6, -0.58 |
| 464.5 | A | 34, 7.54* | 59, -18.63* | 0, -0.02 | 0, -0.01 | 0, 0.00 | 6, -0.56 |
| 469.9 | A | 21, 8.84* | 69, -17.39* | 0, -0.01 | 0, 0.00 | 0, 0.00 | 9, -0.93 |
| 471.8 | A | 20, 13.96* | 76, -15.76* | 0, -0.01 | 1, -0.03 | 0, 0.00 | 3, -0.30 |
| 478.4 | A | 18, 9.64* | 78, -19.27 | 0, -0.02 | 1, -0.04 | 0, 0.00 | 3, -0.32 |
| 502.6 | A | 14, 3.04 | 81, -24.75 | 0, -0.02 | 0, -0.02 | 0, 0.00 | 4, -0.47 |
| 506.5 | A | 14, 3.75* | 82, -24.74* | 0, -0.01 | 0, -0.02 | 0, 0.00 | 4, -0.46 |
| 509.5 | A | 15, 4.72* | 77, -22.56* | 0, -0.02 | 0, -0.01 | 0, 0.00 | 8, -0.80 |
| 511.6 | A | 15, 11.51* | 83, -20.09* | 0, -0.01 | 0, -0.02 | 0, 0.00 | 2, -0.18 |
| 526.8 | A | 27, 9.09* | 67, -19.75* | 0, -0.02 | 0, 0.00 | 0, 0.00 | 5, -0.59 |
| 529.4 | A | 4, 2.32 | 90, -26.92 | 0, -0.02 | 0, -0.01 | 0, 0.00 | 5, -0.60 |
| 538.0 | A | 5, 5.27* | 87, -25.35 | 0, -0.04 | 0, 0.00 | 0, 0.00 | 7, -0.78 |
| 540.4 | A | 20, 9.50* | 74, -22.24 | 0, -0.03 | 0, 0.00 | 0, 0.00 | 4, -0.48 |
| 558.6 | A | 7, 2.21 | 88, -28.31 | 0, -0.02 | 0, 0.00 | 0, 0.00 | 4, -0.50 |
| 564.2 | A | 12, 9.35* | 78, -23.55 | 0, -0.05 | 0, -0.01 | 0, 0.00 | 9, -1.00 |
| 571.6 | A | 2, 0.61 | 92, -29.68 | 0, -0.01 | 0, -0.01 | 0, 0.00 | 6, -0.67 |
| 597.5 | A | 2, 1.20 | 95, -32.62 | 0, -0.01 | 0, -0.01 | 0, 0.00 | 2, -0.24 |
| 604.5 | A | 5, 3.40 | 90, -30.77 | 0, 0.00 | 0, -0.01 | 0, 0.00 | 4, -0.49 |
| 617.3 | A | 1, 0.72 | 94, -32.92 | 0, 0.00 | 0, 0.00 | 0, 0.00 | 4, -0.56 |
| 620.8 | A | 8, 4.63 | 88, -30.70 | 0, -0.01 | 0, -0.01 | 0, 0.00 | 3, -0.43 |
| 630.1 | A | 6, 2.96 | 92, -32.79 | 0, -0.01 | 0, -0.02 | 0, 0.00 | 2, -0.20 |
| 645.0 | A | 5, 2.69 | 93, -34.21 | 0, 0.00 | 0, 0.00 | 0, 0.00 | 1, -0.09 |
| 656.4 | A | 10, 6.81 | 87, -31.44 | 0, -0.01 | 0, -0.03 | 0, 0.00 | 2, -0.20 |

For a small change of mass, or a mode that the element dominates, and unless the mode mixes with a near one of its own symmetry, a shift is close to ω[√(1 − s(1 − m/m′)) − 1], where m and m′ are the two masses and s is the element's share of the kinetic energy. That is exact for a diatomic molecule, and for any mode to first order in the change of mass. For the mode at 645 cm⁻¹ (A) with ¹⁸O that is 645.0 × [√(1 − 0.930 × 0.1111) − 1] = -34.23 cm⁻¹, against -34.21 from the whole matrix. The shifts are harmonic, and leave out the change of volume and the disorder of a mixture of isotopes.

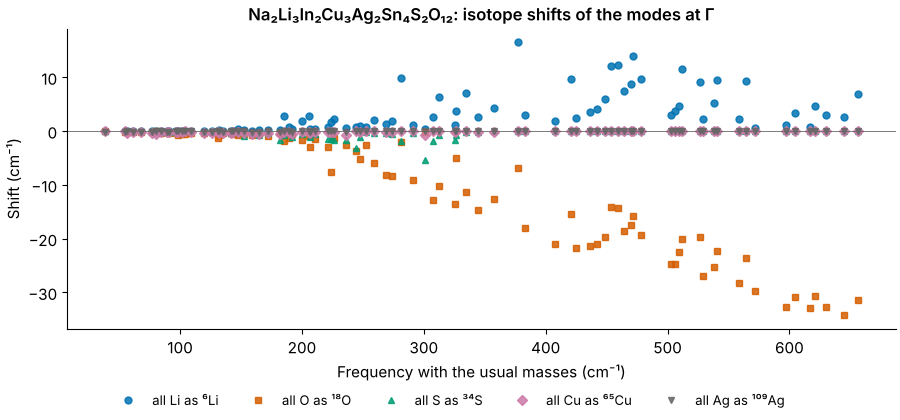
How far each real mode at Γ of polymorph F1 of Na2Li3In2Cu3Ag2Sn4S2O12 moves when all atoms of one element are given another isotope's mass.
